# Thermoelectric transport: Cs16ScGaFeCoH28, polymorph F2

The bands are VASP's, in r²SCAN, with a Hubbard U where the polymorph has one.

The nominal charges in Cs16ScGaFeCoH28 are Cs +1, Sc +3, Ga +3, Fe +3, Co +3 and H -1.

## Thermoelectric transport in Cs16ScGaFeCoH28 (F2)

The values are those of one ordering, F2-1, which stands for 64% of the polymorph at 300 K. The other orderings are left out, and so is the scattering by disorder. The bands, and any rates of scattering, are those of the calculation of the carriers.

### From the bands alone

The Seebeck coefficient S is the mean entropy that a carrier takes with it, over its charge. It depends on how the time between collisions changes with energy, and not on its size, so with few carriers, all of one kind, the bands nearly settle it. Rigid bands are filled to each doping. Two simple models show how much it hangs on the scattering: one time for all carriers, and a rate in proportion to the density of states, as sound waves give. σ/τ is the conductivity for each second of that one time. A mean S is tr(σS)/tr σ, in which each direction counts by its conductivity, so off-diagonal terms can put it outside the three entries shown. The second model's rate can turn the sign of S, which is that model's doing and no prediction. Where heat excites about as many carriers as the doping gives, electrons and holes cancel in S, which then hangs on the gap and on the ratio of their times.

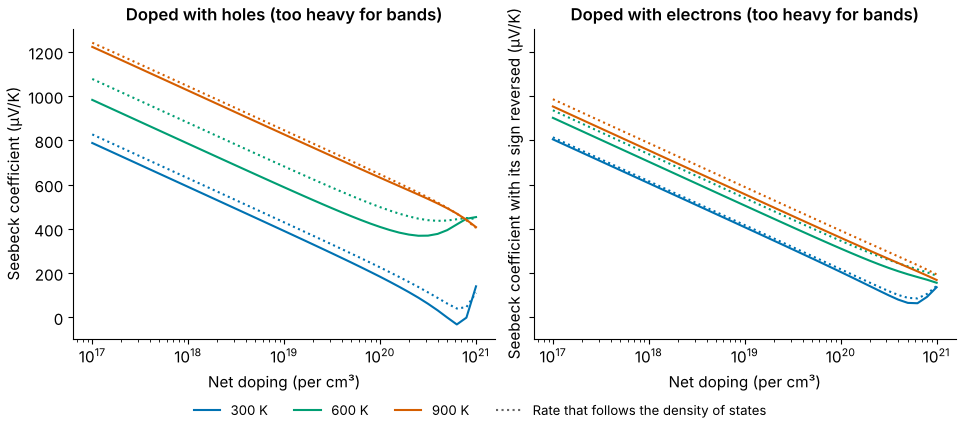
The Seebeck coefficient of Cs16ScGaFeCoH28 (F2) from its bands alone, for grains side by side. Solid lines give every carrier the same time between collisions, and dotted ones a rate of scattering in proportion to the density of states. Where the carriers are too heavy for bands, the values are only formal.

With holes, which are too heavy for band transport, so that these are formal values, BoltzTraP2's sums give the following, with S in μV/K:

| T (K) | Net doping per cm³ | Fermi level into the band (eV) | S xx | S yy | S zz | Mean S | Mean S in the second model | σ/τ (S/(m s)) |
| --- | --- | --- | --- | --- | --- | --- | --- | --- |
| 300 | 10¹⁷ | −0.231 | +794 | +787 | +791 | +789 | +827 | 2.72×10¹² |
| 300 | 3×10¹⁷ | −0.203 | +700 | +692 | +696 | +694 | +733 | 8.17×10¹² |
| 300 | 10¹⁸ | −0.172 | +596 | +588 | +592 | +590 | +629 | 2.72×10¹³ |
| 300 | 3×10¹⁸ | −0.143 | +501 | +493 | +498 | +495 | +534 | 8.15×10¹³ |
| 300 | 10¹⁹ | −0.112 | +397 | +389 | +393 | +391 | +430 | 2.70×10¹⁴ |
| 300 | 3×10¹⁹ | −0.083 | +301 | +292 | +297 | +294 | +334 | 7.91×10¹⁴ |
| 300 | 10²⁰ | −0.050 | +191 | +182 | +188 | +184 | +226 | 2.43×10¹⁵ |
| 300 | 3×10²⁰ | −0.014 | +80 | +63 | +77 | +68 | +119 | 5.49×10¹⁵ |
| 300 | 10²¹ | +0.106 | +142 | +126 | +198 | +141 | +112 | 7.82×10¹⁵ |
| 600 | 10¹⁷ | −0.469 | +883 | +1006 | +1187 | +984 | +1078 | 1.92×10¹² |
| 600 | 3×10¹⁷ | −0.413 | +788 | +912 | +1093 | +889 | +983 | 5.77×10¹² |
| 600 | 10¹⁸ | −0.350 | +685 | +808 | +989 | +785 | +880 | 1.92×10¹³ |
| 600 | 3×10¹⁸ | −0.293 | +590 | +714 | +895 | +691 | +785 | 5.77×10¹³ |
| 600 | 10¹⁹ | −0.231 | +487 | +612 | +793 | +589 | +683 | 1.92×10¹⁴ |
| 600 | 3×10¹⁹ | −0.173 | +393 | +522 | +702 | +498 | +591 | 5.70×10¹⁴ |
| 600 | 10²⁰ | −0.107 | +293 | +436 | +613 | +409 | +499 | 1.85×10¹⁵ |
| 600 | 3×10²⁰ | −0.037 | +215 | +406 | +557 | +369 | +441 | 5.28×10¹⁵ |
| 600 | 10²¹ | +0.096 | +175 | +515 | +473 | +454 | +445 | 3.26×10¹⁶ |
| 900 | 10¹⁷ | −0.715 | +1031 | +1241 | +1259 | +1223 | +1242 | 5.82×10¹² |
| 900 | 3×10¹⁷ | −0.630 | +938 | +1147 | +1166 | +1129 | +1148 | 1.75×10¹³ |
| 900 | 10¹⁸ | −0.536 | +834 | +1043 | +1062 | +1025 | +1045 | 5.82×10¹³ |
| 900 | 3×10¹⁸ | −0.451 | +740 | +949 | +967 | +931 | +950 | 1.75×10¹⁴ |
| 900 | 10¹⁹ | −0.357 | +637 | +845 | +863 | +827 | +846 | 5.85×10¹⁴ |
| 900 | 3×10¹⁹ | −0.271 | +544 | +751 | +768 | +733 | +751 | 1.78×10¹⁵ |
| 900 | 10²⁰ | −0.173 | +446 | +649 | +662 | +632 | +647 | 6.17×10¹⁵ |
| 900 | 3×10²⁰ | −0.073 | +367 | +556 | +557 | +540 | +548 | 2.12×10¹⁶ |
| 900 | 10²¹ | +0.080 | +302 | +419 | +400 | +408 | +405 | 1.39×10¹⁷ |

With four different tenths of the k-points left out of the fit, the mean S at 300 K and 10¹⁹ holes per cm³ is +390.9, +391.0, +391.0 and +390.9.

With electrons, which are too heavy for band transport, so that these are formal values, BoltzTraP2's sums give the following, with S in μV/K:

| T (K) | Net doping per cm³ | Fermi level into the band (eV) | S xx | S yy | S zz | Mean S | Mean S in the second model | σ/τ (S/(m s)) |
| --- | --- | --- | --- | --- | --- | --- | --- | --- |
| 300 | 10¹⁷ | −0.213 | −792 | −887 | −794 | −805 | −814 | 1.02×10¹⁴ |
| 300 | 3×10¹⁷ | −0.185 | −697 | −792 | −699 | −711 | −720 | 3.05×10¹⁴ |
| 300 | 10¹⁸ | −0.154 | −593 | −688 | −596 | −607 | −616 | 1.02×10¹⁵ |
| 300 | 3×10¹⁸ | −0.125 | −499 | −594 | −501 | −512 | −521 | 3.04×10¹⁵ |
| 300 | 10¹⁹ | −0.094 | −394 | −491 | −397 | −408 | −417 | 1.01×10¹⁶ |
| 300 | 3×10¹⁹ | −0.065 | −298 | −398 | −301 | −312 | −322 | 2.97×10¹⁶ |
| 300 | 10²⁰ | −0.031 | −189 | −301 | −192 | −206 | −218 | 9.25×10¹⁶ |
| 300 | 3×10²⁰ | +0.006 | −76 | −235 | −82 | −105 | −124 | 2.23×10¹⁷ |
| 300 | 10²¹ | +0.087 | +19 | −206 | −21 | −137 | −143 | 4.57×10¹⁷ |
| 600 | 10¹⁷ | −0.456 | −823 | −1020 | −832 | −902 | −937 | 7.15×10¹³ |
| 600 | 3×10¹⁷ | −0.399 | −728 | −926 | −737 | −808 | −842 | 2.15×10¹⁴ |
| 600 | 10¹⁸ | −0.337 | −624 | −822 | −634 | −704 | −738 | 7.15×10¹⁴ |
| 600 | 3×10¹⁸ | −0.280 | −529 | −727 | −539 | −609 | −644 | 2.14×10¹⁵ |
| 600 | 10¹⁹ | −0.218 | −425 | −623 | −435 | −506 | −540 | 7.13×10¹⁵ |
| 600 | 3×10¹⁹ | −0.160 | −330 | −529 | −340 | −412 | −447 | 2.12×10¹⁶ |
| 600 | 10²⁰ | −0.095 | −224 | −425 | −235 | −312 | −347 | 6.91×10¹⁶ |
| 600 | 3×10²⁰ | −0.028 | −123 | −328 | −138 | −228 | −264 | 1.97×10¹⁷ |
| 600 | 10²¹ | +0.071 | −24 | −199 | −48 | −157 | −189 | 6.58×10¹⁷ |
| 900 | 10¹⁷ | −0.712 | −856 | −1015 | −871 | −954 | −987 | 6.87×10¹³ |
| 900 | 3×10¹⁷ | −0.627 | −762 | −921 | −777 | −859 | −892 | 2.06×10¹⁴ |
| 900 | 10¹⁸ | −0.534 | −658 | −817 | −673 | −755 | −788 | 6.86×10¹⁴ |
| 900 | 3×10¹⁸ | −0.448 | −563 | −722 | −578 | −661 | −694 | 2.06×10¹⁵ |
| 900 | 10¹⁹ | −0.355 | −459 | −618 | −475 | −557 | −590 | 6.86×10¹⁵ |
| 900 | 3×10¹⁹ | −0.269 | −364 | −523 | −380 | −463 | −495 | 2.05×10¹⁶ |
| 900 | 10²⁰ | −0.172 | −260 | −418 | −276 | −360 | −393 | 6.82×10¹⁶ |
| 900 | 3×10²⁰ | −0.078 | −165 | −318 | −183 | −269 | −300 | 2.03×10¹⁷ |
| 900 | 10²¹ | +0.049 | −70 | −196 | −94 | −170 | −195 | 6.88×10¹⁷ |

With four different tenths of the k-points left out of the fit, the mean S at 300 K and 10¹⁹ electrons per cm³ is −406.9, −408.5, −407.6 and −407.6.

### Limits

The error bar on a Seebeck coefficient from the bands alone is its largest change when a tenth of the k-points is left out of the fit. That covers the sampling alone, and not the functional or the model. The cell of F2-1 in which the permittivities were calculated couldn't be matched to this one, so they aren't used, and this cell may not be a minimum in that calculation's method. U − J is 1.5 eV on Fe d, as fixed by matching HSE06's moment in this compound. The moments were started parallel, which needn't be the lowest order, and the cell ended with 1.0 μB. That state is kept at every temperature. That parts the two spins' edges by 332 meV for holes and 100 meV for electrons. Once heat disorders the moments both spins would count alike, which can double a band's effective density of states and add up to (k/e) ln 2 to the size of its Seebeck coefficient. Any open shell's filling is the one in which the run settled, and wasn't compared with others. No power factor is given. Moments that heat has disordered would scatter the carriers and change their bands, which this calculation leaves out. The holes are so heavy that they may hop, and the Seebeck coefficient of a band then doesn't apply. The electrons are so heavy that they may hop, and the Seebeck coefficient of a band then doesn't apply. The bands are taken as rigid, and as they are at 0 K. Whether the crystal can be doped so far, or survives these temperatures, isn't decided here.
